# The orderings of K16CaPb11Br32O4 on framework F4

The nominal charges in K16CaPb11Br32O4 are K +1, Ca +2, Pb +2, Br -1 and O -2. This lists ways in which its elements can be arranged on one framework, each relaxed, atoms and cell together. These energies come from a learned interatomic potential, not from DFT, and are for static structures at zero pressure.

Framework F4 was taken from state S4031. In its cell of 64 atoms, Ca and Pb share sites, which gives 12 arrangements. With the shared sites taken as alike it has space group P1, and 1 symmetry operations map the cell on itself. Symmetry leaves 12 distinct ones, and all were relaxed. In 1 the atoms left the framework as they relaxed.

The mean cell, in Å and degrees: a 9.354, b 12.694, c 18.446, α 91.1, β 92.2, γ 89.4
Its other atoms, in fractional coordinates:
K 0.823 0.748 0.148
K 0.764 0.245 0.874
K 0.186 0.248 0.886
K 0.241 0.746 0.117
K 0.219 0.750 0.879
K 0.209 0.215 0.615
K 0.889 0.821 0.457
K 0.289 0.256 0.142
K 0.195 0.749 0.333
K 0.691 0.731 0.632
K 0.756 0.741 0.879
K 0.771 0.227 0.587
K 0.213 0.739 0.597
K 0.783 0.201 0.384
K 0.189 0.245 0.396
K 0.802 0.247 0.099
Br 0.663 0.466 0.640
Br 0.993 0.744 0.999
Br 0.257 0.475 0.638
Br 0.976 0.270 0.734
Br 0.705 0.969 0.571
Br 0.471 0.239 0.760
Br 0.502 0.241 0.994
Br 0.746 0.995 0.887
Br 0.495 0.707 0.491
Br 0.049 0.065 0.491
Br 0.943 0.603 0.554
Br 0.272 0.486 0.370
Br 0.726 0.493 0.860
Br 0.265 0.495 0.881
Br 0.312 0.499 0.112
Br 0.064 0.141 0.021
Br 0.294 0.974 0.647
Br 0.753 0.502 0.106
Br 0.793 0.970 0.327
Br 0.980 0.726 0.746
Br 0.289 0.019 0.326
Br 0.462 0.237 0.503
Br 0.505 0.771 0.233
Br 0.473 0.722 0.758
Br 0.738 0.991 0.107
Br 0.500 0.741 0.995
Br 0.577 0.250 0.241
Br 0.307 0.001 0.109
Br 0.284 0.998 0.873
Br 0.017 0.252 0.246
Br 0.720 0.438 0.426
Br 0.852 0.666 0.318
O 0.161 0.852 0.474
O 0.990 0.205 0.498
O 0.067 0.818 0.210
O 0.956 0.241 0.975
The shared sites:
1 0.472 0.480 0.765
2 0.508 0.505 0.001
3 0.974 0.483 0.244
4 0.345 0.936 0.480
5 0.460 0.475 0.494
6 0.038 0.974 0.211
7 0.967 0.509 0.693
8 0.519 0.996 0.757
9 0.646 0.487 0.274
10 0.541 0.991 0.232
11 0.506 0.000 0.988
12 0.845 0.993 0.713

Each line gives the elements on the shared sites in that order, the space group before relaxing if it isn't P1, the number of arrangements that symmetry makes the same as this one, the relaxed volume in Å³/atom, and the energy in meV per atom above the lowest state of K16CaPb11Br32O4 that the search found. 

Pb Pb Pb Pb Pb Pb Pb Pb Pb Pb Pb Ca, ×1, 34.10, +218.8, left the framework
Pb Pb Pb Pb Pb Pb Pb Pb Pb Ca Pb Pb, ×1, 34.17, +215.4
Pb Pb Pb Pb Pb Pb Pb Pb Pb Pb Ca Pb, ×1, 34.22, +216.1
Pb Pb Pb Ca Pb Pb Pb Pb Pb Pb Pb Pb, ×1, 34.12, +232.4
Pb Pb Pb Pb Pb Pb Pb Ca Pb Pb Pb Pb, ×1, 34.44, +225.0
Pb Pb Pb Pb Ca Pb Pb Pb Pb Pb Pb Pb, ×1, 34.50, +218.3
Pb Pb Pb Pb Pb Pb Ca Pb Pb Pb Pb Pb, ×1, 34.39, +218.2
Pb Ca Pb Pb Pb Pb Pb Pb Pb Pb Pb Pb, ×1, 34.41, +218.9
Pb Pb Ca Pb Pb Pb Pb Pb Pb Pb Pb Pb, ×1, 33.64, +228.4
Ca Pb Pb Pb Pb Pb Pb Pb Pb Pb Pb Pb, ×1, 34.22, +214.9
Pb Pb Pb Pb Pb Ca Pb Pb Pb Pb Pb Pb, ×1, 34.17, +234.5
Pb Pb Pb Pb Pb Pb Pb Pb Ca Pb Pb Pb, ×1, 34.33, +232.4

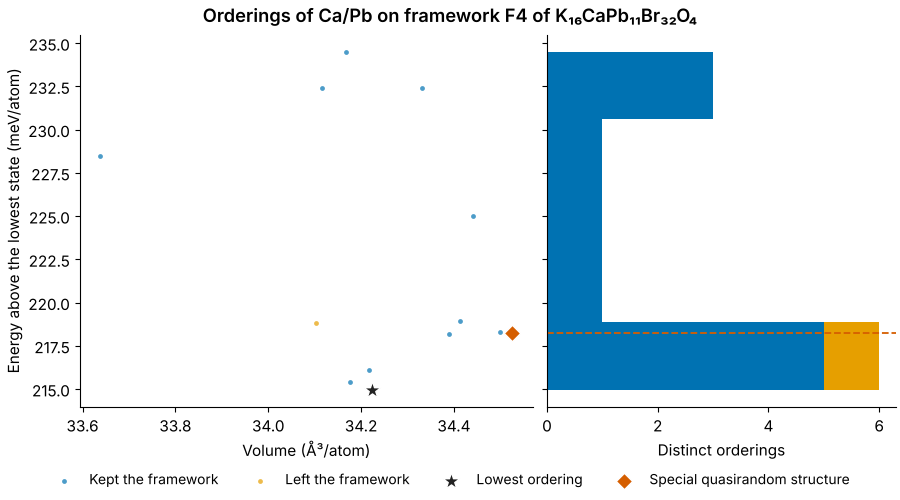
The 12 distinct orderings of Ca/Pb in the 64-atom cell of framework F4 lie from +214.9 to +234.5 meV/atom once relaxed. The special quasirandom structure lies at +218.2. The mean over all arrangements is +222.8. In 1 the atoms left the framework.
